# Bound pairs of defects: HfMo3F22, polymorph S2

The nominal charges in HfMo3F22 are Hf +4, Mo +6 and F -1.

Defects of opposite charge attract, and two antisites that undo each other can sit side by side. So the cheapest neutral exchanges or pairs of vacancies were put in one cell and relaxed, the first on its chosen site and the second on the nearest site of its kind. A vacancy near its own interstitial wasn't tried. Such a pair may heal, but where it doesn't it can be much cheaper than the two apart. Such a cell is neutral, but its dipole still meets its images. That is taken away as for two point charges, of the size that the two have when apart, in the static permittivity, and half of it joins the error bar, taken at their nominal charges if those are larger.

The supercell of 104 atoms, the settings of VASP's r²SCAN+rVV10, the formation energy and the crystal's chemical potentials are those of the native point defects. There the perfect cell's energy was −1041.2238 eV, and HSE06's band edges gave E_v = −4.252 eV and a gap of 5.37 eV.

## The Hf-on-Mo antisite with the Mo-on-Hf antisite

The two sites are 4.59 Å apart in the perfect crystal. VASP printed this energy after each step of the relaxation, in eV, and then these last iterations.

```
   1 F= -.10316267E+04 E0= -.10316200E+04  d E =-.132202E-01
   1 F= -.10334355E+04 E0= -.10334260E+04  d E =-.103344E+04
   2 F= -.10341072E+04 E0= -.10340997E+04  d E =-.103411E+04
   3 F= -.10342299E+04 E0= -.10342276E+04  d E =-.103423E+04
   4 F= -.10352145E+04 E0= -.10352108E+04  d E =-.103521E+04
   5 F= -.10359731E+04 E0= -.10359726E+04  d E =-.103597E+04
   6 F= -.10363353E+04 E0= -.10363353E+04  d E =-.103634E+04
   7 F= -.10364507E+04 E0= -.10364507E+04  d E =-.103645E+04
   8 F= -.10369147E+04 E0= -.10369147E+04  d E =-.103691E+04
   9 F= -.10372404E+04 E0= -.10372404E+04  d E =-.103724E+04
  10 F= -.10375717E+04 E0= -.10375717E+04  d E =-.103757E+04
  11 F= -.10375493E+04 E0= -.10375493E+04  d E =-.103755E+04
  12 F= -.10380561E+04 E0= -.10380561E+04  d E =-.103806E+04
  13 F= -.10380827E+04 E0= -.10380827E+04  d E =-.103808E+04
  14 F= -.10382555E+04 E0= -.10382555E+04  d E =-.103826E+04
  15 F= -.10381546E+04 E0= -.10381546E+04  d E =-.103815E+04
  16 F= -.10383823E+04 E0= -.10383823E+04  d E =-.103838E+04
  17 F= -.10383708E+04 E0= -.10383708E+04  d E =-.103837E+04
  18 F= -.10384759E+04 E0= -.10384759E+04  d E =-.103848E+04
  19 F= -.10384987E+04 E0= -.10384987E+04  d E =-.103850E+04
  20 F= -.10385470E+04 E0= -.10385470E+04  d E =-.103855E+04
  21 F= -.10385730E+04 E0= -.10385730E+04  d E =-.103857E+04
  22 F= -.10386028E+04 E0= -.10386028E+04  d E =-.103860E+04
  23 F= -.10386230E+04 E0= -.10386230E+04  d E =-.103862E+04
  24 F= -.10386425E+04 E0= -.10386425E+04  d E =-.103864E+04
  25 F= -.10386557E+04 E0= -.10386557E+04  d E =-.103866E+04
  26 F= -.10386780E+04 E0= -.10386780E+04  d E =-.103868E+04
  27 F= -.10386923E+04 E0= -.10386923E+04  d E =-.103869E+04
  28 F= -.10386921E+04 E0= -.10386921E+04  d E =-.103869E+04
  29 F= -.10386986E+04 E0= -.10386986E+04  d E =-.103870E+04
  30 F= -.10387042E+04 E0= -.10387042E+04  d E =-.103870E+04
  31 F= -.10387056E+04 E0= -.10387056E+04  d E =-.103871E+04
  32 F= -.10387054E+04 E0= -.10387054E+04  d E =-.103871E+04
  33 F= -.10385713E+04 E0= -.10385713E+04  d E =-.103857E+04
  34 F= -.10387061E+04 E0= -.10387061E+04  d E =-.103871E+04
  35 F= -.10387060E+04 E0= -.10387060E+04  d E =-.103871E+04
  36 F= -.10387125E+04 E0= -.10387125E+04  d E =-.103871E+04
  37 F= -.10387146E+04 E0= -.10387146E+04  d E =-.103871E+04
  38 F= -.10387170E+04 E0= -.10387170E+04  d E =-.103872E+04
  39 F= -.10386911E+04 E0= -.10386911E+04  d E =-.103869E+04
  40 F= -.10387162E+04 E0= -.10387162E+04  d E =-.103872E+04
  41 F= -.10387055E+04 E0= -.10387055E+04  d E =-.103871E+04
  42 F= -.10387128E+04 E0= -.10387128E+04  d E =-.103871E+04
  43 F= -.10386649E+04 E0= -.10386649E+04  d E =-.103866E+04
   1 F= -.10387138E+04 E0= -.10387138E+04  d E =-.928722E-11

       N       E                     dE             d eps       ncg     rms          rms(c)
DAV:   1    -0.103871375395E+04   -0.10387E+04   -0.43396E-04   448   0.388E-02    0.324E-02
DAV:   2    -0.103871376672E+04   -0.12776E-04   -0.11746E-04   440   0.189E-02    0.380E-02
DAV:   3    -0.103871377132E+04   -0.45954E-05   -0.48961E-05   448   0.101E-02
   1 F= -.10387138E+04 E0= -.10387138E+04  d E =-.928722E-11

  free  energy   TOTEN  =     -1038.71377132 eV
  energy  without entropy=    -1038.71377132  energy(sigma->0) =    -1038.71377132
```

With the other k-point the same atoms gave this.

```
   1 F= -.10387195E+04 E0= -.10387195E+04  d E =-.224287E-20
```

Among the native defects, the two relaxed states gave these values.

| State | E_defect − E_perfect (eV) | Far atoms' constant (V) | E_corr (eV) | E_f against the pure elements, at E_F = 0 (eV) |
|---|---|---|---|---|
| Hf-on-Mo antisite at −1 | −21.902 | −0.043 | 0.355 | 1.80 |
| Mo-on-Hf antisite at +1 | 26.062 | 0.110 | 0.288 | 3.01 |

The pair's cell lies −1038.7138 − (−1041.2238) = 2.510 eV from the perfect one, and its largest force ended at 0.135 eV/Å. The relaxation and the second sampling of k took 171 min of wall time on 16 CPU cores. Far apart the two are cheapest at charges −1 and +1, where they cost (−21.902) + (0.355) + (26.062) + (0.288) = 4.804 eV, counting each one's difference and its correction. Two such point charges attract by 0.799 eV among their images and by 0.717 eV alone, so +0.083 eV is added to the pair's cell. Their binding energy is 4.804 − (2.593) = 2.21 ± 0.43 eV, where a positive value means that they attract. The error bar covers the k-points, the corrections and the three relaxations, and leaves out strain between images and the functional. An exchange adds and removes nothing, so the pair costs 2.59 eV under any conditions.

At the undoped crystal's Fermi level at 600 K a lone defect can take another charge. In their lowest charges there, the two cost 3.54 eV when F-rich and 3.39 eV when F-poor, so against those the neutral pair is bound by 0.95 and 0.80 eV. A charged pair wasn't tried, and could bind more.

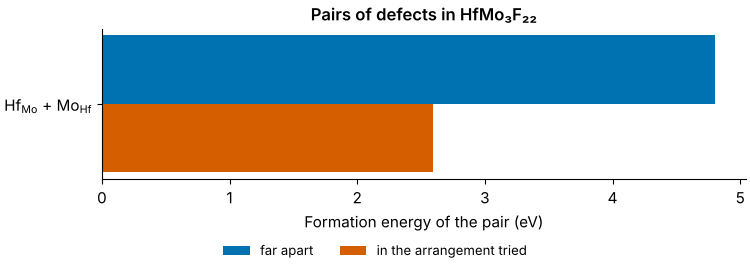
Each neutral pair's formation energy with its two defects far apart, and with the second on the nearest site of its kind to the first one's chosen site, which needn't be the closest pair in the crystal. The difference is their binding energy. A subscript is the site.

One arrangement of each pair was tried: the first defect on its chosen site, and the second on the nearest to that, which needn't be its own best. Another may bind more strongly.
